# Phonon polaritons: AlAg10B5Se6S8, polymorph F1

The nominal charges in AlAg10B5Se6S8 are Al +3, Ag +1, B +3, Se -2 and S -2.

## Ordering F1-1 (P1)

It stands for 94% of the polymorph at 300 K. Its modes are its own, so what follows isn't averaged with other orderings.

The modes are from r²SCAN+rVV10, and the response to a field from r²SCAN, in our DFT code.

Light and a polar vibration of the same frequency mix into a phonon polariton. Its wave vector is k = 2πν√ε(ν), where ε(ν) is ε∞ plus each mode's S/(ν₀² − ν²). The strengths S follow from the Born charges and the modes, and are printed in the log of the infrared spectrum.

With ε∞ of 6.965, 7.306 and 7.494 along x, y and z, and without damping, these give the following. A dash marks a negative permittivity, at which no wave travels. Only the diagonal is used, which is approximate in a crystal of this low symmetry.

| cm⁻¹ | ε xx | ε yy | ε zz | k/2π along x, y, z's fields (cm⁻¹) |
| --- | --- | --- | --- | --- |
| 15.4 | 11.81 | 20.13 | 20.33 | 53 69 69 |
| 30.4 | 10.94 | 5.79 | 8.80 | 101 73 90 |
| 45.4 | 28.12 | 9.06 | -2.12 | 241 137 – |
| 60.4 | 8.52 | 8.02 | 8.01 | 176 171 171 |
| 75.4 | 9.90 | 11.66 | 8.02 | 237 258 213 |
| 90.4 | -20.85 | -0.29 | -10.89 | – – – |
| 105.4 | 6.88 | 11.27 | 8.77 | 277 354 312 |
| 120.4 | 9.12 | 7.07 | 6.57 | 364 320 309 |
| 135.4 | 7.74 | 14.99 | 13.16 | 377 524 491 |
| 150.4 | 15.25 | 9.14 | 8.84 | 587 455 447 |
| 165.4 | 9.74 | 8.12 | 10.67 | 516 471 540 |
| 180.4 | -16.40 | 4.41 | 7.21 | – 379 485 |
| 195.4 | 3.36 | 5.92 | 4.24 | 358 475 403 |
| 210.4 | 6.85 | 7.04 | 7.75 | 551 558 586 |
| 225.4 | 7.25 | 6.73 | 7.46 | 607 585 616 |
| 240.4 | 7.52 | 6.75 | 8.27 | 659 624 691 |
| 255.4 | -0.30 | 3.98 | 5.76 | – 509 613 |
| 270.4 | 7.51 | 7.88 | 8.08 | 741 759 769 |
| 285.4 | 7.35 | 2.48 | 8.33 | 774 450 824 |
| 300.4 | 8.57 | 7.65 | 9.22 | 880 831 912 |
| 315.4 | 10.68 | 9.13 | 15.64 | 1031 953 1247 |
| 330.4 | 15.94 | 7.26 | 6.39 | 1319 891 835 |
| 345.4 | 2.38 | 8.05 | 4.83 | 533 980 759 |
| 360.4 | 3.78 | 8.42 | 6.47 | 700 1045 917 |
| 375.4 | 5.66 | 9.59 | 8.02 | 893 1163 1063 |
| 390.4 | 6.16 | 8.48 | 6.93 | 969 1137 1028 |
| 405.4 | 5.12 | -18.25 | 7.95 | 917 – 1143 |
| 420.4 | 6.48 | 5.33 | 7.21 | 1070 970 1129 |
| 435.4 | 6.66 | 6.44 | 7.42 | 1124 1105 1186 |
| 450.4 | 6.80 | 7.14 | 7.66 | 1175 1204 1247 |
| 465.4 | 6.88 | 6.87 | 7.55 | 1221 1220 1279 |
| 480.4 | 7.18 | 7.59 | 7.76 | 1287 1323 1339 |
| 495.4 | 7.04 | 7.19 | 7.74 | 1314 1328 1379 |
| 510.4 | 7.14 | 7.33 | 7.84 | 1364 1382 1429 |
| 525.4 | 7.25 | 7.45 | 7.93 | 1415 1434 1480 |
| 540.4 | 7.39 | 7.58 | 8.05 | 1469 1488 1533 |
| 555.4 | 7.59 | 7.75 | 8.21 | 1530 1546 1592 |
| 570.4 | 7.97 | 8.03 | 8.51 | 1611 1616 1664 |
| 585.4 | 9.93 | 9.24 | 9.96 | 1845 1779 1847 |
| 600.4 | 6.36 | 7.41 | 7.41 | 1514 1635 1635 |
| 615.4 | 8.20 | 10.27 | 8.75 | 1762 1972 1821 |
| 630.4 | 9.51 | 7.26 | 12.95 | 1944 1698 2269 |
| 645.4 | 4.73 | 6.68 | 6.45 | 1404 1668 1639 |
| 660.4 | 6.40 | 7.31 | 7.43 | 1671 1786 1801 |
| 675.4 | 7.16 | 8.02 | 8.01 | 1807 1912 1912 |
| 690.4 | 5.75 | 4.69 | 6.70 | 1655 1496 1788 |
| 705.4 | 7.59 | 6.90 | 8.07 | 1943 1853 2004 |
| 720.4 | 20.51 | 7.41 | 12.26 | 3262 1961 2523 |
| 735.4 | 4.58 | 7.36 | 6.77 | 1573 1994 1913 |
| 750.4 | 5.74 | 7.59 | 7.53 | 1798 2067 2059 |
| 765.4 | 6.12 | 7.84 | 7.87 | 1893 2143 2148 |
| 780.4 | 6.33 | 8.26 | 8.22 | 1963 2242 2237 |
| 795.4 | 6.53 | 9.72 | 8.95 | 2032 2479 2380 |
| 810.4 | 6.38 | 5.10 | 7.47 | 2047 1831 2215 |
| 825.4 | 6.58 | 7.43 | 8.71 | 2117 2249 2437 |
| 840.4 | 6.71 | 8.65 | 9.96 | 2178 2472 2653 |
| 855.4 | 7.10 | 14.66 | 15.95 | 2279 3276 3416 |
| 870.4 | 5.99 | 2.58 | -3.99 | 2130 1398 – |
| 885.4 | 6.58 | 5.33 | 4.88 | 2272 2044 1956 |
| 900.4 | 6.75 | 6.04 | 6.32 | 2339 2213 2263 |
| 915.4 | 6.98 | 6.45 | 7.38 | 2418 2326 2486 |
| 930.4 | 9.46 | 7.90 | 14.02 | 2861 2615 3484 |
| 945.4 | 5.41 | 5.39 | -4.64 | 2199 2195 – |
| 960.4 | 6.39 | 6.47 | 5.41 | 2428 2442 2235 |
| 975.4 | 6.51 | 6.61 | 6.05 | 2489 2508 2399 |
| 990.4 | 6.58 | 6.70 | 6.34 | 2540 2563 2494 |
| 1005.4 | 6.62 | 6.76 | 6.52 | 2586 2614 2567 |
| 1020.4 | 6.65 | 6.81 | 6.64 | 2631 2662 2629 |
| 1035.4 | 6.67 | 6.85 | 6.73 | 2675 2709 2687 |
| 1050.4 | 6.69 | 6.88 | 6.81 | 2717 2755 2740 |
| 1065.4 | 6.71 | 6.91 | 6.87 | 2759 2801 2792 |
| 1080.4 | 6.72 | 6.94 | 6.91 | 2801 2845 2841 |
| 1095.4 | 6.74 | 6.96 | 6.96 | 2843 2889 2889 |
| 1110.4 | 6.75 | 6.98 | 6.99 | 2884 2933 2936 |
| 1125.4 | 6.76 | 6.99 | 7.02 | 2925 2976 2983 |
| 1140.4 | 6.77 | 7.01 | 7.05 | 2966 3019 3029 |
| 1155.4 | 6.78 | 7.02 | 7.08 | 3007 3062 3074 |
| 1170.4 | 6.78 | 7.04 | 7.10 | 3048 3105 3119 |

Where some of the whole tensor's principal values are negative and others positive the crystal is hyperbolic, and guides light on cones. These are the ranges over which the number of negative values stays the same, leaving out those narrower than 3 cm⁻¹:

| From (cm⁻¹) | To (cm⁻¹) | Signs |
| --- | --- | --- |
| 91 | 96 | one principal value negative |
| 110 | 113 | one principal value negative |
| 333 | 338 | one principal value negative |
| 339 | 343 | one principal value negative |
| 591 | 595 | one principal value negative |
| 637 | 640 | one principal value negative |
| 725 | 728 | one principal value negative |
| 804 | 807 | one principal value negative |
| 861 | 866 | one principal value negative |
| 867 | 875 | one principal value negative |

A flat face binds a surface polariton near where ε rises through −1, and a small sphere resonates where it rises through −2. Taking each axis as if it were isotropic, and leaving out crossings that lie within 1 cm⁻¹ of a mode with strength along that axis:

| Axis | ε = −1 (cm⁻¹) | ε = −2 (cm⁻¹) |
| --- | --- | --- |
| x | 47, 93, 131, 153, 335, 343, 592, 639, 723, 727 | 47, 93, 131, 153, 335, 342, 592, 639, 723, 727 |
| y | 29, 156, 191, 379, 406, 409, 621, 688, 806, 865 | 29, 156, 379, 406, 409, 621, 688, 806, 865 |
| z | 113, 329, 335, 340, 592, 635, 726, 862, 872, 934, 946 | 113, 328, 334, 634, 862, 871, 934, 946 |

With a break of under 0.5 cm⁻¹ taken as none, the widest band in which ε is under −1 is 338.5–342.6 cm⁻¹ along x, 860.5–865.2 cm⁻¹ along y and 866.8–871.9 cm⁻¹ along z. Such a band can end within 1 cm⁻¹ of a mode, and so at a crossing that the table leaves out.

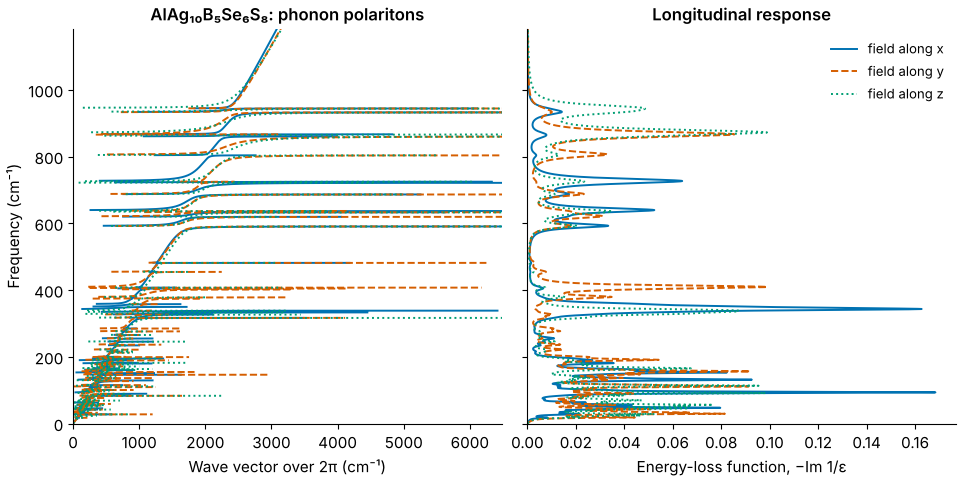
Left: the dispersion of light in ordering F1-1 (P1), without damping, for a field along each Cartesian axis. No wave travels where a curve is missing. Right: the energy-loss function with the assumed widths, which peaks at the longitudinal frequencies.

The widest ranges over which it is hyperbolic without a break, on a grid with steps of 0.20 cm⁻¹, are 867–875, 90–96 and 861–866 cm⁻¹.
